# The search for the structures of KRbTa3AuO9

The nominal charges in KRbTa3AuO9 are K +1, Rb +1, Ta +5, Au +1 and O -2. A search relaxed 35841 starts, in cells of up to 60 atoms, and found 3337 distinct states, numbered from the lowest. These energies come from a learned interatomic potential, not from DFT, and are for static structures at zero pressure. They are in meV per atom above the lowest state. A structure is given by its space group, its conventional cell in Å and degrees, and one atom of each site, with its Wyckoff position and fractional coordinates. Wave vectors and meshes refer to the primitive cell that was calculated, which isn't always the one printed. An atom's neighbours are those within 1.2 times the distance of its nearest, with each distance scaled by the two atoms' covalent radii, and any within the sum of those radii.

## The course of the search

Of the states, 53 lie within 5 meV/atom of the lowest, 256 within 10, 1243 within 25, 1641 within 50 and 2193 within 100. After the first search, 3 more lineages each began from starts of their own, and then all were merged. Before the merger the first search ended at +16.3 meV/atom, and the others at 0.0, +0.7 and 0.0. No start reached the lowest state directly: it came from changing or reordering another. Within 50 meV/atom of it, starts reached 1640 states, 993 of them only once and 232 twice. By the Chao1 estimate about 2114 more in that range were missed.

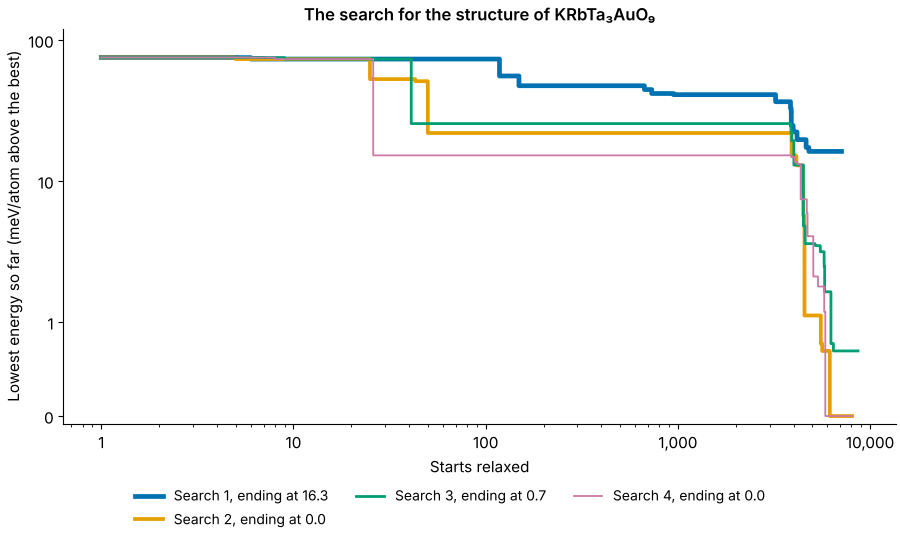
The lowest energy against the number of starts in 4 independent searches, which ended at 16.3, 0.0, 0.7 and 0.0 meV/atom above the lowest state. They were then merged, and 3,960 more starts, not shown, found nothing lower. The energy axis is linear up to 1 meV/atom and logarithmic above.

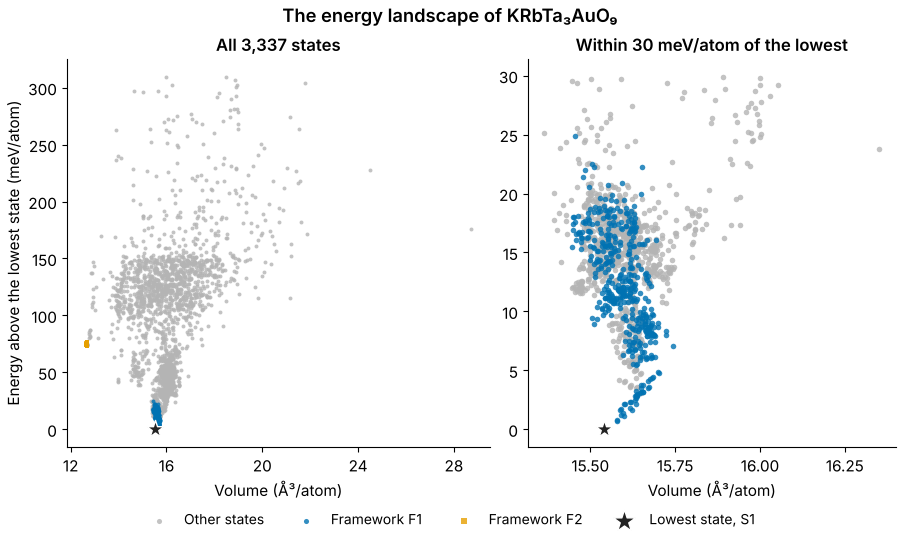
The energy and volume of the 3,337 states that the search relaxed fully, of which 1,286 lie within 30 meV/atom of the lowest. The lowest, S1, has space group P-1 and 15.54 Å³/atom. Only the lower starts were followed to the end, so high states are under-counted. A framework's colour marks any state that loosely matches its geometry, in a cell of any size.

## The low-lying structures

S1, with 60 atoms in the cell that was calculated:
P-1; a 9.485, b 9.906, c 11.619, α 101.9, β 90.0, γ 118.5
K 2i 0.725 0.180 0.914
K 2i 0.944 0.849 0.352
Rb 2i 0.813 0.565 0.040
Rb 2i 0.579 0.482 0.749
Ta 2i 0.027 0.556 0.734
Ta 2i 0.409 0.826 0.787
Ta 2i 0.325 0.152 0.953
Ta 2i 0.049 0.100 0.134
Ta 2i 0.270 0.543 0.535
Ta 2i 0.343 0.190 0.405
Au 2i 0.566 0.125 0.611
Au 2i 0.215 0.887 0.568
O 2i 0.898 0.051 0.989
O 2i 0.911 0.426 0.826
O 2i 0.867 0.492 0.596
O 2i 0.992 0.737 0.790
O 2i 0.578 0.959 0.686
O 2i 0.769 0.335 0.155
O 2i 0.761 0.748 0.924
O 2i 0.546 0.281 0.528
O 2i 0.442 0.131 0.088
O 2i 0.371 0.993 0.850
O 2i 0.487 0.326 0.923
O 2i 0.461 0.663 0.674
O 2i 0.226 0.722 0.638
O 2i 0.214 0.053 0.495
O 2i 0.180 0.113 0.273
O 2i 0.319 0.376 0.476
O 2i 0.880 0.567 0.363
O 2i 0.141 0.094 0.838
K has 5 or 6 O at 2.59–2.96 Å; Rb has 5 or 6 O at 2.68–3.20 Å (uncounted ones from 3.23); Ta has 6 O at 1.79–2.34 Å; Au has 2 O at 2.00–2.06 Å.
Volume 15.54 Å³/atom. Energy 0.0 meV/atom.
By those neighbours, the K polyhedra share edges with one another and form isolated groups; the Rb polyhedra share edges with one another and form isolated groups; the Ta polyhedra share corners and edges with one another and form sheets; no two Au share an anion. All the bonds between cations and anions together form a three-dimensional network.

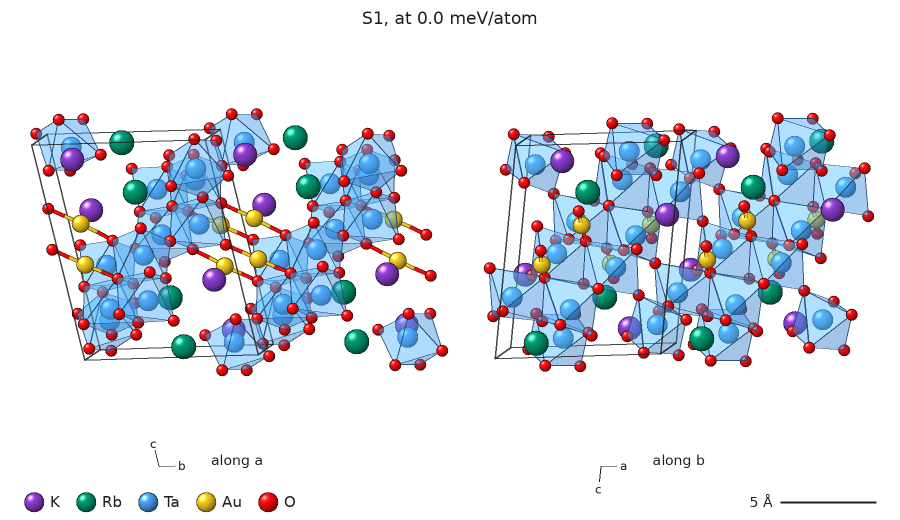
S1, at 0.0 meV/atom, seen along a (left) and along b (right), with its conventional cell outlined. Polyhedra are drawn round Ta, and the bonds of K and Rb are left out.

S2, with 60 atoms in the cell that was calculated:
P1; a 9.493, b 9.919, c 11.580, α 101.9, β 90.1, γ 118.1
K 0.054 0.651 0.147
K 0.945 0.348 0.853
K 0.728 0.678 0.412
K 0.586 0.990 0.249
Rb 0.415 0.015 0.751
Rb 0.271 0.317 0.588
Rb 0.195 0.938 0.457
Rb 0.801 0.057 0.539
Ta 0.271 0.044 0.036
Ta 0.050 0.600 0.635
Ta 0.677 0.350 0.548
Ta 0.971 0.940 0.768
Ta 0.949 0.400 0.365
Ta 0.728 0.957 0.967
Ta 0.344 0.691 0.906
Ta 0.656 0.310 0.095
Ta 0.591 0.676 0.712
Ta 0.409 0.326 0.288
Ta 0.027 0.057 0.235
Ta 0.323 0.653 0.449
Au 0.435 0.377 0.890
Au 0.216 0.388 0.069
Au 0.783 0.611 0.932
Au 0.565 0.626 0.113
O 0.102 0.451 0.509
O 0.539 0.838 0.827
O 0.557 0.368 0.413
O 0.005 0.759 0.713
O 0.133 0.008 0.906
O 0.628 0.508 0.650
O 0.086 0.065 0.673
O 0.519 0.176 0.580
O 0.453 0.219 0.972
O 0.426 0.545 0.816
O 0.232 0.166 0.344
O 0.236 0.752 0.574
O 0.772 0.777 0.863
O 0.227 0.223 0.138
O 0.182 0.613 0.773
O 0.680 0.124 0.026
O 0.819 0.388 0.227
O 0.319 0.876 0.976
O 0.784 0.444 0.003
O 0.215 0.554 0.996
O 0.137 0.592 0.336
O 0.122 0.935 0.139
O 0.861 0.407 0.663
O 0.878 0.065 0.864
O 0.462 0.163 0.175
O 0.896 0.549 0.490
O 0.866 0.990 0.097
O 0.371 0.494 0.351
O 0.446 0.641 0.587
O 0.992 0.238 0.289
O 0.476 0.827 0.413
O 0.914 0.929 0.329
O 0.769 0.834 0.655
O 0.760 0.247 0.423
O 0.545 0.785 0.033
O 0.576 0.458 0.186
K has 5 or 6 O at 2.59–3.08 Å; Rb has 5 or 6 O at 2.67–3.21 Å (uncounted ones from 3.21); Ta has 6 O at 1.79–2.35 Å; Au has 2 O at 2.00–2.06 Å.
Volume 15.58 Å³/atom. Energy +0.7 meV/atom.
By those neighbours, the K polyhedra share edges with one another and form isolated groups; the Rb polyhedra share corners and edges with one another and form isolated groups; the Ta polyhedra share corners and edges with one another and form sheets; no two Au share an anion. All the bonds between cations and anions together form a three-dimensional network.

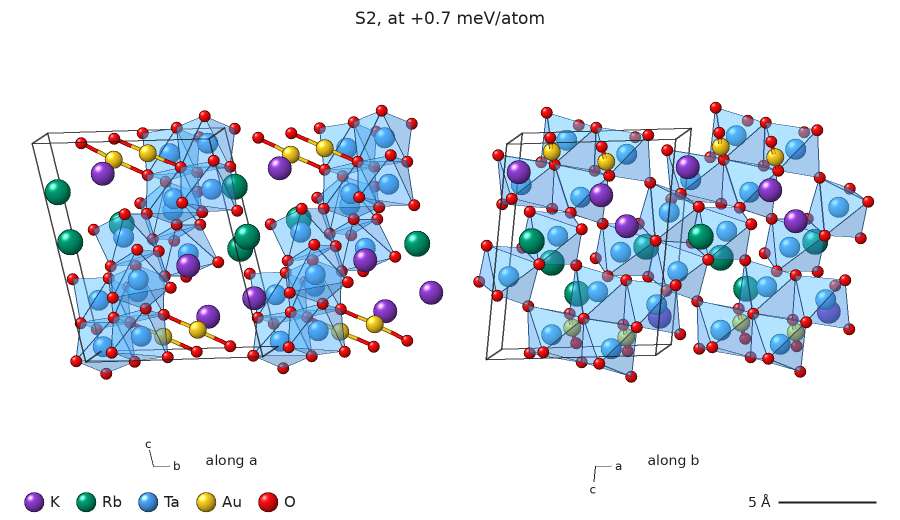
S2, at +0.7 meV/atom, seen along a (left) and along b (right), with its conventional cell outlined. Polyhedra are drawn round Ta, and the bonds of K and Rb are left out.

S3, with 60 atoms in the cell that was calculated:
P1; a 9.491, b 9.919, c 11.578, α 101.9, β 90.1, γ 118.1
K 0.273 0.322 0.588
K 0.054 0.650 0.146
K 0.946 0.347 0.853
K 0.588 0.989 0.250
Rb 0.197 0.941 0.460
Rb 0.417 0.014 0.751
Rb 0.805 0.061 0.542
Rb 0.729 0.683 0.412
Ta 0.271 0.042 0.036
Ta 0.051 0.599 0.634
Ta 0.973 0.942 0.767
Ta 0.678 0.348 0.548
Ta 0.950 0.400 0.365
Ta 0.729 0.955 0.967
Ta 0.656 0.308 0.095
Ta 0.344 0.689 0.906
Ta 0.591 0.674 0.713
Ta 0.409 0.324 0.288
Ta 0.323 0.651 0.449
Ta 0.029 0.059 0.234
Au 0.434 0.374 0.889
Au 0.216 0.387 0.069
Au 0.783 0.609 0.932
Au 0.564 0.624 0.112
O 0.521 0.174 0.581
O 0.087 0.072 0.675
O 0.539 0.836 0.828
O 0.103 0.449 0.510
O 0.453 0.216 0.971
O 0.424 0.541 0.815
O 0.232 0.168 0.347
O 0.238 0.750 0.574
O 0.008 0.762 0.710
O 0.557 0.363 0.412
O 0.629 0.506 0.649
O 0.133 0.007 0.905
O 0.215 0.553 0.996
O 0.784 0.442 0.003
O 0.228 0.221 0.138
O 0.773 0.776 0.863
O 0.138 0.592 0.336
O 0.123 0.934 0.140
O 0.862 0.407 0.663
O 0.878 0.064 0.864
O 0.680 0.122 0.026
O 0.182 0.613 0.774
O 0.319 0.874 0.976
O 0.819 0.388 0.227
O 0.916 0.937 0.331
O 0.478 0.825 0.414
O 0.897 0.548 0.490
O 0.462 0.160 0.175
O 0.769 0.835 0.657
O 0.762 0.246 0.423
O 0.545 0.782 0.032
O 0.574 0.455 0.184
O 0.372 0.493 0.350
O 0.866 0.989 0.097
O 0.995 0.241 0.286
O 0.445 0.636 0.587
K has 5 or 6 O at 2.60–3.18 Å; Rb has 5 or 6 O at 2.67–3.22 Å (uncounted ones from 3.24); Ta has 6 O at 1.79–2.35 Å; Au has 2 O at 2.00–2.06 Å.
Volume 15.58 Å³/atom. Energy +0.8 meV/atom.
By those neighbours, the K polyhedra share edges with one another and form isolated groups; the Rb polyhedra share corners and edges with one another and form isolated groups; the Ta polyhedra share corners and edges with one another and form sheets; no two Au share an anion. All the bonds between cations and anions together form a three-dimensional network.

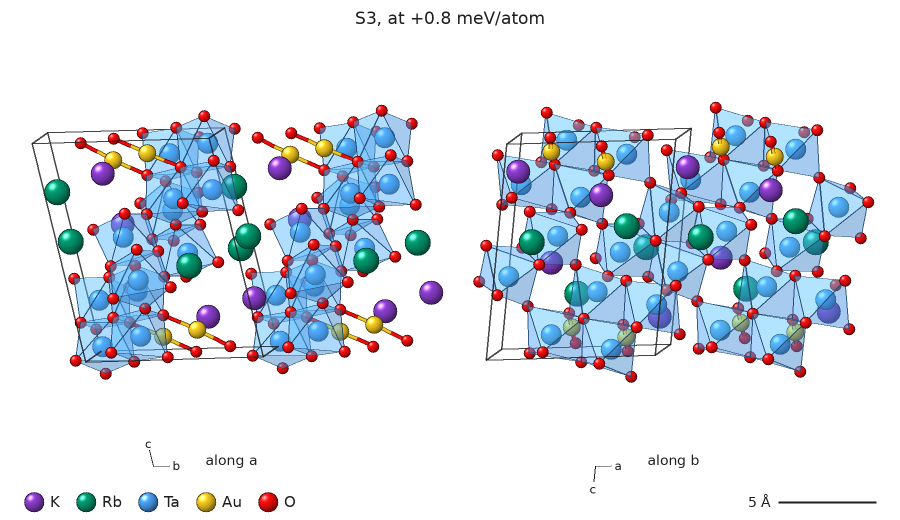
S3, at +0.8 meV/atom, seen along a (left) and along b (right), with its conventional cell outlined. Polyhedra are drawn round Ta, and the bonds of K and Rb are left out.

S4, with 60 atoms in the cell that was calculated:
P-1; a 9.496, b 9.928, c 11.544, α 101.9, β 90.1, γ 117.8
K 2i 0.410 0.008 0.751
K 2i 0.053 0.652 0.146
Rb 2i 0.271 0.318 0.590
Rb 2i 0.203 0.943 0.457
Ta 2i 0.272 0.044 0.034
Ta 2i 0.051 0.600 0.635
Ta 2i 0.679 0.348 0.551
Ta 2i 0.971 0.940 0.767
Ta 2i 0.344 0.691 0.906
Ta 2i 0.591 0.676 0.712
Au 2i 0.436 0.375 0.888
Au 2i 0.217 0.389 0.069
O 2i 0.104 0.452 0.509
O 2i 0.538 0.838 0.826
O 2i 0.554 0.360 0.414
O 2i 0.005 0.758 0.714
O 2i 0.134 0.010 0.904
O 2i 0.629 0.507 0.649
O 2i 0.084 0.062 0.671
O 2i 0.528 0.176 0.589
O 2i 0.455 0.215 0.967
O 2i 0.428 0.545 0.817
O 2i 0.232 0.167 0.344
O 2i 0.238 0.753 0.576
O 2i 0.772 0.777 0.863
O 2i 0.183 0.612 0.773
O 2i 0.681 0.124 0.026
O 2i 0.784 0.444 0.003
O 2i 0.136 0.592 0.336
O 2i 0.123 0.936 0.137
K has 5 or 6 O at 2.59–3.17 Å; Rb has 5 or 6 O at 2.68–3.07 Å; Ta has 6 O at 1.79–2.33 Å; Au has 2 O at 2.00–2.06 Å.
Volume 15.60 Å³/atom. Energy +1.1 meV/atom.
By those neighbours, the K polyhedra share edges with one another and form isolated groups; the Rb polyhedra share corners and edges with one another and form isolated groups; the Ta polyhedra share corners and edges with one another and form sheets; no two Au share an anion. All the bonds between cations and anions together form a three-dimensional network.

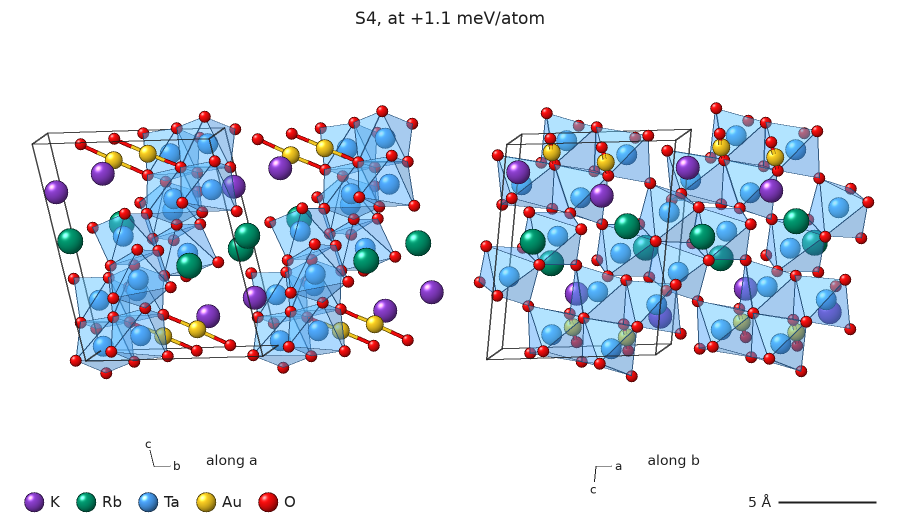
S4, at +1.1 meV/atom, seen along a (left) and along b (right), with its conventional cell outlined. Polyhedra are drawn round Ta, and the bonds of K and Rb are left out.

S5, with 60 atoms in the cell that was calculated:
P1; a 9.477, b 9.899, c 11.610, α 101.8, β 90.3, γ 117.9
K 0.730 0.179 0.915
K 0.205 0.449 0.965
K 0.947 0.850 0.355
K 0.055 0.152 0.650
Rb 0.811 0.560 0.039
Rb 0.582 0.485 0.750
Rb 0.419 0.517 0.251
Rb 0.274 0.817 0.089
Ta 0.031 0.556 0.737
Ta 0.410 0.827 0.789
Ta 0.593 0.178 0.214
Ta 0.322 0.153 0.954
Ta 0.678 0.850 0.049
Ta 0.050 0.100 0.136
Ta 0.273 0.545 0.536
Ta 0.973 0.441 0.268
Ta 0.346 0.192 0.407
Ta 0.732 0.457 0.468
Ta 0.951 0.899 0.867
Ta 0.658 0.810 0.596
Au 0.568 0.126 0.613
Au 0.437 0.878 0.391
Au 0.218 0.890 0.570
Au 0.786 0.112 0.433
O 0.897 0.049 0.991
O 0.921 0.425 0.829
O 0.869 0.492 0.599
O 0.995 0.735 0.795
O 0.578 0.959 0.688
O 0.769 0.336 0.157
O 0.764 0.748 0.927
O 0.549 0.283 0.531
O 0.443 0.140 0.091
O 0.370 0.992 0.854
O 0.480 0.326 0.921
O 0.463 0.664 0.674
O 0.542 0.340 0.329
O 0.517 0.676 0.079
O 0.560 0.868 0.913
O 0.630 0.009 0.150
O 0.232 0.255 0.073
O 0.456 0.721 0.473
O 0.427 0.045 0.317
O 0.237 0.662 0.845
O 0.136 0.511 0.405
O 0.003 0.258 0.216
O 0.087 0.561 0.171
O 0.105 0.953 0.012
O 0.228 0.724 0.640
O 0.218 0.057 0.497
O 0.185 0.116 0.273
O 0.323 0.379 0.477
O 0.881 0.566 0.365
O 0.138 0.090 0.837
O 0.124 0.434 0.637
O 0.862 0.908 0.164
O 0.820 0.884 0.728
O 0.683 0.624 0.526
O 0.786 0.946 0.506
O 0.775 0.278 0.364
K has 5 or 6 O at 2.59–3.01 Å; Rb has 5 to 7 O at 2.67–3.22 Å (uncounted ones from 3.26); Ta has 6 O at 1.79–2.32 Å; Au has 2 O at 2.00–2.06 Å.
Volume 15.59 Å³/atom. Energy +1.2 meV/atom.
By those neighbours, the K polyhedra share corners and edges with one another and form isolated groups; the Rb polyhedra share corners and edges with one another and form isolated groups; the Ta polyhedra share corners and edges with one another and form sheets; no two Au share an anion. All the bonds between cations and anions together form a three-dimensional network.

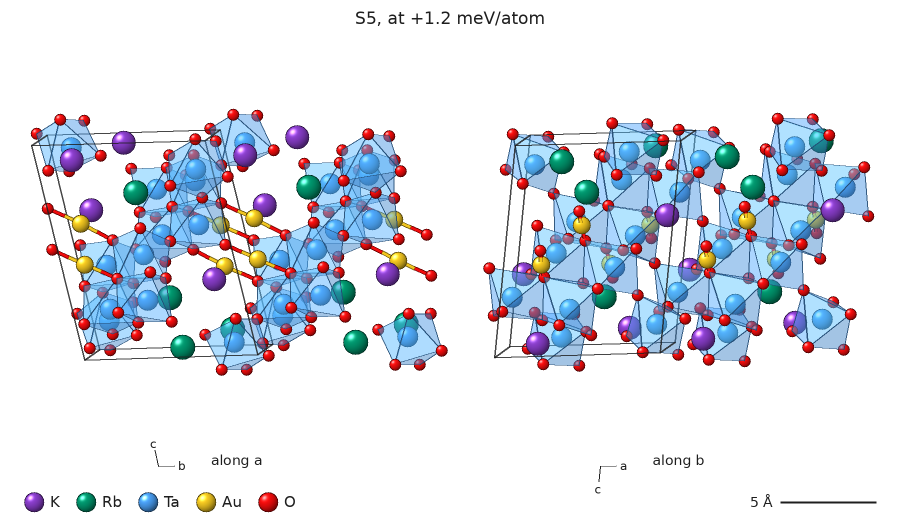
S5, at +1.2 meV/atom, seen along a (left) and along b (right), with its conventional cell outlined. Polyhedra are drawn round Ta, and the bonds of K and Rb are left out.

S6, with 60 atoms in the cell that was calculated:
P1; a 9.476, b 9.898, c 11.614, α 101.8, β 90.3, γ 117.9
K 0.206 0.952 0.467
K 0.275 0.322 0.588
K 0.054 0.651 0.149
K 0.946 0.349 0.854
Rb 0.418 0.015 0.751
Rb 0.813 0.064 0.541
Rb 0.728 0.684 0.415
Rb 0.582 0.983 0.250
Ta 0.272 0.044 0.035
Ta 0.049 0.600 0.635
Ta 0.973 0.943 0.767
Ta 0.677 0.348 0.549
Ta 0.949 0.399 0.367
Ta 0.730 0.956 0.967
Ta 0.656 0.308 0.096
Ta 0.344 0.691 0.906
Ta 0.591 0.676 0.714
Ta 0.408 0.325 0.289
Ta 0.320 0.651 0.453
Ta 0.031 0.058 0.236
Au 0.434 0.375 0.889
Au 0.216 0.389 0.070
Au 0.784 0.611 0.933
Au 0.565 0.623 0.112
O 0.515 0.176 0.580
O 0.087 0.069 0.672
O 0.539 0.838 0.828
O 0.104 0.451 0.513
O 0.454 0.219 0.972
O 0.424 0.542 0.815
O 0.235 0.163 0.346
O 0.232 0.754 0.573
O 0.004 0.760 0.712
O 0.558 0.364 0.412
O 0.629 0.509 0.648
O 0.135 0.010 0.904
O 0.216 0.555 0.997
O 0.784 0.444 0.006
O 0.226 0.223 0.139
O 0.774 0.777 0.864
O 0.137 0.590 0.337
O 0.123 0.934 0.137
O 0.861 0.408 0.665
O 0.880 0.066 0.865
O 0.680 0.122 0.025
O 0.183 0.615 0.773
O 0.321 0.877 0.976
O 0.817 0.384 0.228
O 0.921 0.932 0.330
O 0.479 0.825 0.422
O 0.896 0.547 0.491
O 0.461 0.162 0.174
O 0.767 0.838 0.659
O 0.763 0.247 0.427
O 0.547 0.781 0.030
O 0.575 0.456 0.186
O 0.369 0.491 0.353
O 0.867 0.990 0.099
O 0.995 0.237 0.292
O 0.441 0.637 0.591
K has 5 or 7 O at 2.59–3.21 Å (uncounted ones from 3.30); Rb has 5 or 6 O at 2.65–3.22 Å (uncounted ones from 3.22); Ta has 6 O at 1.79–2.33 Å; Au has 2 O at 2.00–2.06 Å.
Volume 15.60 Å³/atom. Energy +1.4 meV/atom.
By those neighbours, the K polyhedra share edges and faces with one another and form isolated groups; the Rb polyhedra share edges with one another and form isolated groups; the Ta polyhedra share corners and edges with one another and form sheets; no two Au share an anion. All the bonds between cations and anions together form a three-dimensional network.

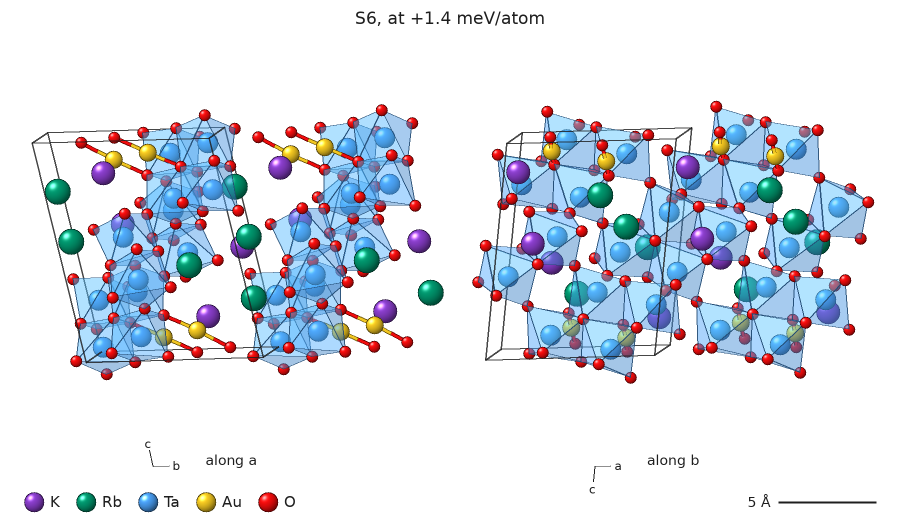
S6, at +1.4 meV/atom, seen along a (left) and along b (right), with its conventional cell outlined. Polyhedra are drawn round Ta, and the bonds of K and Rb are left out.

S7, with 60 atoms in the cell that was calculated:
P1; a 9.483, b 9.906, c 11.575, α 101.8, β 90.4, γ 117.5
K 0.213 0.952 0.463
K 0.051 0.650 0.148
K 0.947 0.347 0.854
K 0.586 0.990 0.250
Rb 0.415 0.012 0.750
Rb 0.273 0.317 0.590
Rb 0.808 0.059 0.540
Rb 0.728 0.682 0.413
Ta 0.273 0.043 0.036
Ta 0.050 0.598 0.635
Ta 0.971 0.939 0.768
Ta 0.679 0.349 0.549
Ta 0.948 0.397 0.366
Ta 0.730 0.954 0.968
Ta 0.655 0.307 0.095
Ta 0.345 0.690 0.907
Ta 0.591 0.677 0.713
Ta 0.409 0.324 0.288
Ta 0.319 0.652 0.449
Ta 0.031 0.057 0.236
Au 0.436 0.376 0.890
Au 0.217 0.388 0.069
Au 0.782 0.608 0.932
Au 0.564 0.623 0.113
O 0.521 0.177 0.582
O 0.084 0.060 0.671
O 0.540 0.837 0.829
O 0.104 0.451 0.511
O 0.453 0.217 0.971
O 0.428 0.545 0.816
O 0.236 0.162 0.345
O 0.229 0.752 0.570
O 0.001 0.756 0.714
O 0.557 0.363 0.412
O 0.630 0.509 0.648
O 0.135 0.009 0.905
O 0.216 0.555 0.997
O 0.783 0.441 0.004
O 0.227 0.222 0.139
O 0.773 0.775 0.864
O 0.133 0.586 0.334
O 0.124 0.933 0.137
O 0.863 0.407 0.664
O 0.878 0.064 0.866
O 0.680 0.121 0.027
O 0.186 0.615 0.772
O 0.321 0.876 0.975
O 0.817 0.384 0.228
O 0.924 0.932 0.332
O 0.469 0.823 0.411
O 0.894 0.544 0.490
O 0.462 0.160 0.175
O 0.767 0.836 0.659
O 0.761 0.244 0.425
O 0.546 0.783 0.034
O 0.573 0.454 0.185
O 0.368 0.490 0.353
O 0.866 0.987 0.099
O 0.995 0.236 0.292
O 0.444 0.643 0.589
K has 5 O at 2.58–3.08 Å; Rb has 5 to 7 O at 2.66–3.23 Å (uncounted ones from 3.24); Ta has 6 O at 1.79–2.33 Å; Au has 2 O at 2.00–2.06 Å.
Volume 15.62 Å³/atom. Energy +1.6 meV/atom.
By those neighbours, the K polyhedra share edges with one another and form isolated groups; the Rb polyhedra share corners and edges with one another and form isolated groups; the Ta polyhedra share corners and edges with one another and form sheets; no two Au share an anion. All the bonds between cations and anions together form a three-dimensional network.

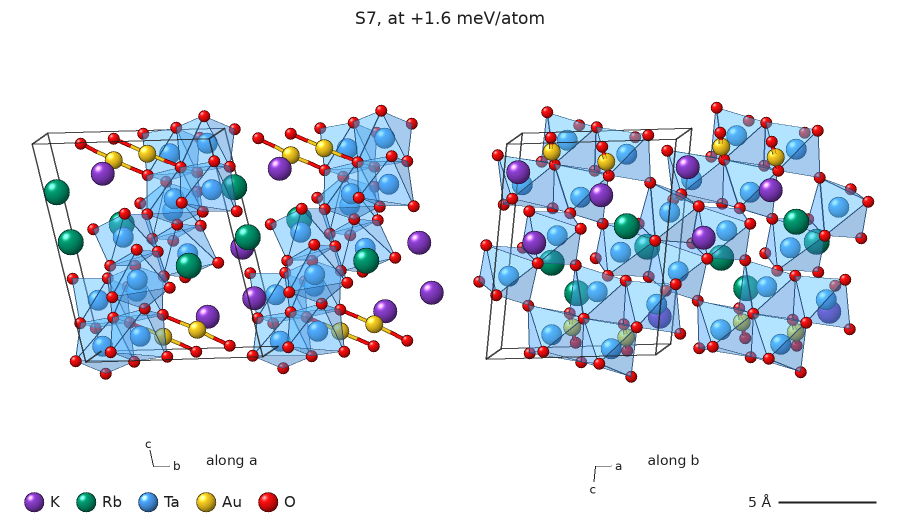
S7, at +1.6 meV/atom, seen along a (left) and along b (right), with its conventional cell outlined. Polyhedra are drawn round Ta, and the bonds of K and Rb are left out.

S8, with 60 atoms in the cell that was calculated:
P1; a 9.506, b 9.936, c 11.578, α 101.9, β 90.0, γ 118.3
K 0.415 0.010 0.748
K 0.272 0.322 0.585
K 0.946 0.348 0.850
K 0.727 0.677 0.410
Rb 0.196 0.941 0.460
Rb 0.058 0.657 0.147
Rb 0.807 0.059 0.536
Rb 0.582 0.984 0.246
Ta 0.271 0.045 0.029
Ta 0.050 0.600 0.632
Ta 0.973 0.943 0.761
Ta 0.675 0.346 0.548
Ta 0.948 0.398 0.364
Ta 0.730 0.957 0.962
Ta 0.656 0.308 0.091
Ta 0.344 0.691 0.901
Ta 0.592 0.674 0.710
Ta 0.409 0.325 0.285
Ta 0.324 0.651 0.451
Ta 0.027 0.058 0.232
Au 0.435 0.374 0.884
Au 0.218 0.389 0.065
Au 0.782 0.610 0.927
Au 0.567 0.624 0.108
O 0.519 0.174 0.584
O 0.086 0.072 0.668
O 0.539 0.838 0.822
O 0.101 0.449 0.510
O 0.455 0.217 0.965
O 0.424 0.542 0.811
O 0.231 0.166 0.342
O 0.240 0.753 0.575
O 0.008 0.764 0.707
O 0.555 0.362 0.411
O 0.628 0.506 0.647
O 0.135 0.010 0.899
O 0.219 0.553 0.991
O 0.781 0.443 0.999
O 0.229 0.224 0.135
O 0.773 0.778 0.859
O 0.139 0.588 0.336
O 0.121 0.938 0.132
O 0.860 0.410 0.663
O 0.878 0.065 0.858
O 0.680 0.123 0.020
O 0.180 0.614 0.771
O 0.318 0.876 0.973
O 0.817 0.382 0.224
O 0.914 0.925 0.322
O 0.481 0.824 0.418
O 0.897 0.549 0.487
O 0.460 0.162 0.170
O 0.769 0.832 0.650
O 0.760 0.247 0.425
O 0.547 0.782 0.025
O 0.578 0.457 0.183
O 0.373 0.493 0.349
O 0.867 0.994 0.093
O 0.991 0.236 0.290
O 0.442 0.631 0.585
K has 5 or 6 O at 2.59–3.11 Å (uncounted ones from 3.19); Rb has 5 or 6 O at 2.61–3.21 Å (uncounted ones from 3.28); Ta has 5 or 6 O at 1.79–2.35 Å (uncounted ones from 2.36); Au has 2 O at 2.00–2.07 Å.
Volume 15.59 Å³/atom. Energy +1.7 meV/atom.
By those neighbours, no two K share an anion; the Rb polyhedra share edges with one another and form isolated groups; the Ta polyhedra share corners and edges with one another and form sheets; no two Au share an anion. All the bonds between cations and anions together form a three-dimensional network.

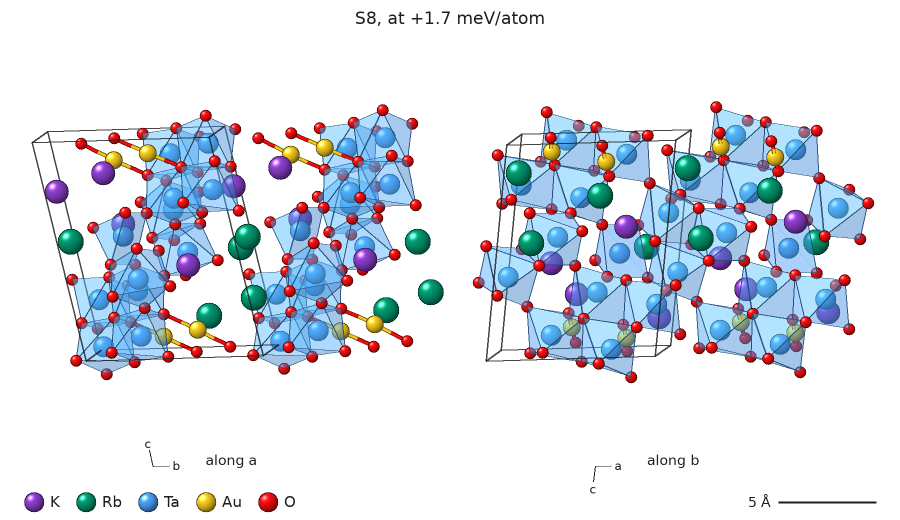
S8, at +1.7 meV/atom, seen along a (left) and along b (right), with its conventional cell outlined. Polyhedra are drawn round Ta, and the bonds of K and Rb are left out.

S9, with 60 atoms in the cell that was calculated:
P1; a 9.506, b 9.934, c 11.580, α 101.9, β 90.1, γ 118.3
K 0.272 0.322 0.588
K 0.944 0.347 0.852
K 0.727 0.677 0.413
K 0.584 0.989 0.249
Rb 0.193 0.941 0.462
Rb 0.417 0.015 0.751
Rb 0.056 0.655 0.148
Rb 0.806 0.059 0.538
Ta 0.270 0.043 0.034
Ta 0.048 0.600 0.635
Ta 0.972 0.943 0.766
Ta 0.674 0.348 0.548
Ta 0.947 0.398 0.367
Ta 0.728 0.956 0.967
Ta 0.654 0.307 0.095
Ta 0.343 0.690 0.905
Ta 0.591 0.675 0.712
Ta 0.408 0.325 0.288
Ta 0.323 0.652 0.451
Ta 0.026 0.057 0.236
Au 0.433 0.375 0.889
Au 0.216 0.386 0.068
Au 0.780 0.608 0.930
Au 0.565 0.625 0.112
O 0.514 0.175 0.581
O 0.086 0.074 0.674
O 0.538 0.837 0.827
O 0.099 0.448 0.512
O 0.451 0.218 0.972
O 0.423 0.542 0.814
O 0.230 0.167 0.347
O 0.236 0.751 0.574
O 0.007 0.763 0.709
O 0.556 0.367 0.413
O 0.627 0.507 0.649
O 0.132 0.008 0.904
O 0.216 0.549 0.992
O 0.779 0.440 0.001
O 0.227 0.223 0.139
O 0.771 0.777 0.863
O 0.137 0.587 0.338
O 0.120 0.938 0.138
O 0.858 0.408 0.664
O 0.877 0.065 0.864
O 0.678 0.121 0.025
O 0.180 0.615 0.774
O 0.316 0.874 0.977
O 0.817 0.384 0.227
O 0.913 0.926 0.328
O 0.477 0.826 0.414
O 0.895 0.548 0.489
O 0.460 0.161 0.175
O 0.768 0.834 0.655
O 0.757 0.244 0.424
O 0.544 0.783 0.032
O 0.576 0.457 0.186
O 0.372 0.494 0.351
O 0.865 0.991 0.098
O 0.989 0.235 0.292
O 0.443 0.636 0.587
K has 5 or 6 O at 2.60–3.18 Å (uncounted ones from 3.25); Rb has 5 or 6 O at 2.61–3.22 Å (uncounted ones from 3.27); Ta has 5 or 6 O at 1.79–2.33 Å (uncounted ones from 2.38); Au has 2 O at 2.00–2.07 Å.
Volume 15.59 Å³/atom. Energy +1.7 meV/atom.
By those neighbours, no two K share an anion; the Rb polyhedra share edges with one another and form isolated groups; the Ta polyhedra share corners and edges with one another and form sheets; no two Au share an anion. All the bonds between cations and anions together form a three-dimensional network.

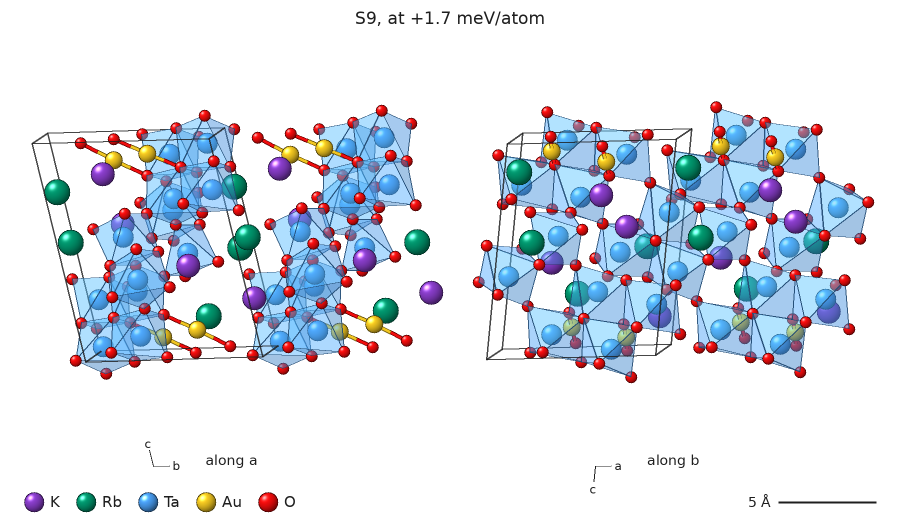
S9, at +1.7 meV/atom, seen along a (left) and along b (right), with its conventional cell outlined. Polyhedra are drawn round Ta, and the bonds of K and Rb are left out.

S10, with 60 atoms in the cell that was calculated:
P1; a 9.481, b 9.909, c 11.575, α 101.8, β 90.3, γ 117.6
K 0.385 0.816 0.311
K 0.280 0.513 0.018
K 0.921 0.157 0.416
K 0.116 0.212 0.701
Rb 0.746 0.179 0.917
Rb 0.603 0.484 0.754
Rb 0.528 0.108 0.625
Rb 0.061 0.849 0.577
Ta 0.602 0.209 0.201
Ta 0.384 0.767 0.800
Ta 0.014 0.515 0.715
Ta 0.302 0.107 0.933
Ta 0.283 0.566 0.531
Ta 0.059 0.120 0.133
Ta 0.677 0.857 0.072
Ta 0.987 0.474 0.260
Ta 0.924 0.842 0.878
Ta 0.741 0.489 0.454
Ta 0.361 0.227 0.401
Ta 0.654 0.818 0.614
Au 0.767 0.542 0.055
Au 0.548 0.554 0.234
Au 0.114 0.774 0.097
Au 0.895 0.790 0.278
O 0.438 0.620 0.675
O 0.871 0.003 0.994
O 0.889 0.526 0.577
O 0.337 0.928 0.875
O 0.465 0.174 0.070
O 0.964 0.675 0.813
O 0.412 0.233 0.838
O 0.860 0.342 0.749
O 0.784 0.383 0.137
O 0.760 0.711 0.982
O 0.565 0.332 0.510
O 0.568 0.918 0.738
O 0.105 0.942 0.029
O 0.559 0.388 0.303
O 0.517 0.782 0.939
O 0.011 0.287 0.193
O 0.148 0.553 0.394
O 0.651 0.042 0.142
O 0.114 0.607 0.169
O 0.548 0.721 0.161
O 0.469 0.758 0.501
O 0.454 0.101 0.304
O 0.198 0.577 0.830
O 0.209 0.231 0.032
O 0.793 0.326 0.340
O 0.228 0.713 0.655
O 0.196 0.153 0.264
O 0.703 0.657 0.518
O 0.777 0.807 0.753
O 0.331 0.410 0.451
O 0.808 0.990 0.578
O 0.248 0.109 0.499
O 0.097 0.005 0.823
O 0.100 0.411 0.592
O 0.877 0.949 0.199
O 0.904 0.620 0.350
K has 5 or 6 O at 2.59–3.17 Å (uncounted ones from 3.24); Rb has 5 or 6 O at 2.66–3.20 Å (uncounted ones from 3.25); Ta has 6 O at 1.79–2.33 Å; Au has 2 O at 2.00–2.06 Å.
Volume 15.62 Å³/atom. Energy +1.8 meV/atom.
By those neighbours, the K polyhedra share edges with one another and form isolated groups; the Rb polyhedra share corners and edges with one another and form isolated groups; the Ta polyhedra share corners and edges with one another and form sheets; no two Au share an anion. All the bonds between cations and anions together form a three-dimensional network.

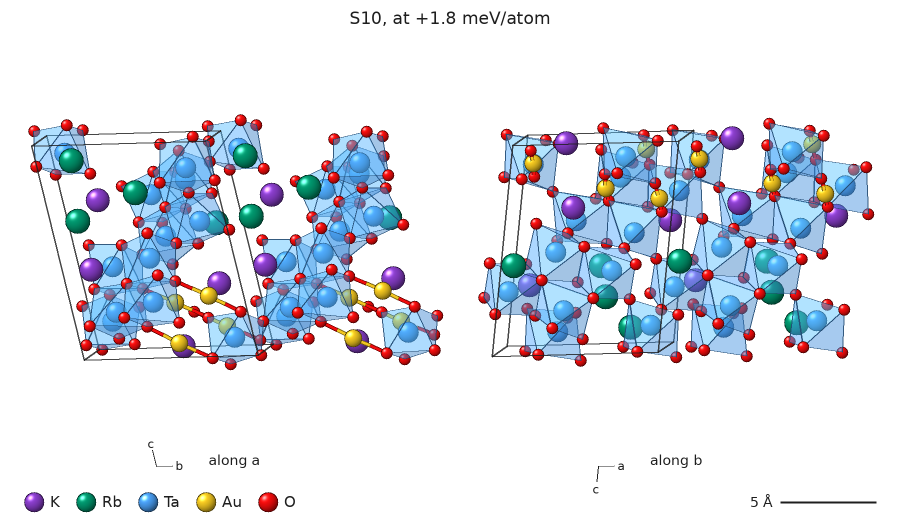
S10, at +1.8 meV/atom, seen along a (left) and along b (right), with its conventional cell outlined. Polyhedra are drawn round Ta, and the bonds of K and Rb are left out.

S11, with 60 atoms in the cell that was calculated:
P1; a 9.488, b 9.917, c 11.610, α 101.8, β 90.2, γ 118.2
K 0.608 0.490 0.752
K 0.533 0.118 0.633
K 0.388 0.819 0.314
K 0.060 0.845 0.579
Rb 0.753 0.184 0.915
Rb 0.275 0.512 0.016
Rb 0.912 0.150 0.414
Rb 0.146 0.227 0.700
Ta 0.604 0.211 0.199
Ta 0.383 0.768 0.798
Ta 0.008 0.516 0.711
Ta 0.306 0.109 0.929
Ta 0.284 0.565 0.531
Ta 0.064 0.123 0.132
Ta 0.678 0.860 0.070
Ta 0.989 0.475 0.261
Ta 0.924 0.843 0.878
Ta 0.741 0.493 0.452
Ta 0.363 0.221 0.402
Ta 0.656 0.820 0.617
Au 0.767 0.543 0.054
Au 0.551 0.558 0.235
Au 0.116 0.779 0.098
Au 0.900 0.791 0.277
O 0.437 0.619 0.677
O 0.874 0.006 0.993
O 0.893 0.535 0.575
O 0.339 0.929 0.874
O 0.468 0.175 0.067
O 0.960 0.675 0.812
O 0.420 0.238 0.836
O 0.846 0.343 0.742
O 0.787 0.387 0.136
O 0.756 0.709 0.978
O 0.568 0.329 0.511
O 0.567 0.923 0.735
O 0.106 0.943 0.027
O 0.559 0.389 0.304
O 0.517 0.786 0.937
O 0.016 0.291 0.188
O 0.152 0.549 0.392
O 0.655 0.046 0.141
O 0.116 0.616 0.174
O 0.553 0.726 0.163
O 0.473 0.754 0.499
O 0.455 0.100 0.301
O 0.193 0.579 0.826
O 0.214 0.229 0.030
O 0.794 0.330 0.338
O 0.231 0.716 0.651
O 0.200 0.157 0.264
O 0.702 0.658 0.518
O 0.774 0.804 0.755
O 0.326 0.400 0.460
O 0.818 0.991 0.585
O 0.253 0.090 0.494
O 0.101 0.003 0.820
O 0.095 0.414 0.590
O 0.881 0.948 0.194
O 0.910 0.625 0.352
K has 5 to 7 O at 2.59–3.21 Å (uncounted ones from 3.23); Rb has 5 or 6 O at 2.62–3.21 Å (uncounted ones from 3.22); Ta has 6 O at 1.79–2.34 Å; Au has 2 O at 2.00–2.06 Å.
Volume 15.60 Å³/atom. Energy +2.1 meV/atom.
By those neighbours, the K polyhedra share corners and faces with one another and form isolated groups; the Rb polyhedra share edges with one another and form isolated groups; the Ta polyhedra share corners and edges with one another and form sheets; no two Au share an anion. All the bonds between cations and anions together form a three-dimensional network.

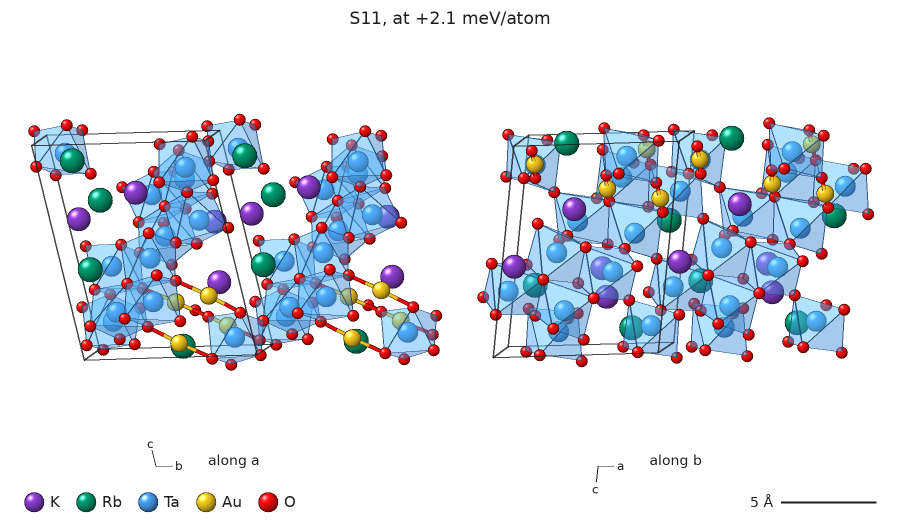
S11, at +2.1 meV/atom, seen along a (left) and along b (right), with its conventional cell outlined. Polyhedra are drawn round Ta, and the bonds of K and Rb are left out.

S12, with 60 atoms in the cell that was calculated:
P-1; a 9.467, b 9.893, c 11.598, α 101.7, β 90.6, γ 117.3
K 2i 0.796 0.548 0.034
K 2i 0.948 0.849 0.353
Rb 2i 0.727 0.183 0.912
Rb 2i 0.584 0.487 0.750
Ta 2i 0.031 0.558 0.735
Ta 2i 0.409 0.823 0.787
Ta 2i 0.319 0.151 0.951
Ta 2i 0.050 0.101 0.134
Ta 2i 0.271 0.545 0.534
Ta 2i 0.346 0.193 0.406
Au 2i 0.565 0.123 0.611
Au 2i 0.217 0.890 0.569
O 2i 0.894 0.045 0.988
O 2i 0.923 0.436 0.832
O 2i 0.865 0.489 0.599
O 2i 0.998 0.739 0.790
O 2i 0.573 0.954 0.685
O 2i 0.763 0.340 0.157
O 2i 0.771 0.745 0.931
O 2i 0.547 0.281 0.530
O 2i 0.441 0.140 0.090
O 2i 0.368 0.989 0.855
O 2i 0.477 0.322 0.918
O 2i 0.461 0.661 0.672
O 2i 0.226 0.723 0.638
O 2i 0.217 0.057 0.495
O 2i 0.186 0.119 0.272
O 2i 0.321 0.378 0.475
O 2i 0.878 0.566 0.366
O 2i 0.135 0.087 0.834
K has 5 O at 2.59–2.99 Å; Rb has 6 or 7 O at 2.70–3.23 Å; Ta has 6 O at 1.79–2.32 Å; Au has 2 O at 2.00–2.05 Å.
Volume 15.64 Å³/atom. Energy +2.1 meV/atom.
By those neighbours, the K polyhedra share edges with one another and form isolated groups; the Rb polyhedra share corners with one another and form isolated groups; the Ta polyhedra share corners and edges with one another and form sheets; no two Au share an anion. All the bonds between cations and anions together form a three-dimensional network.

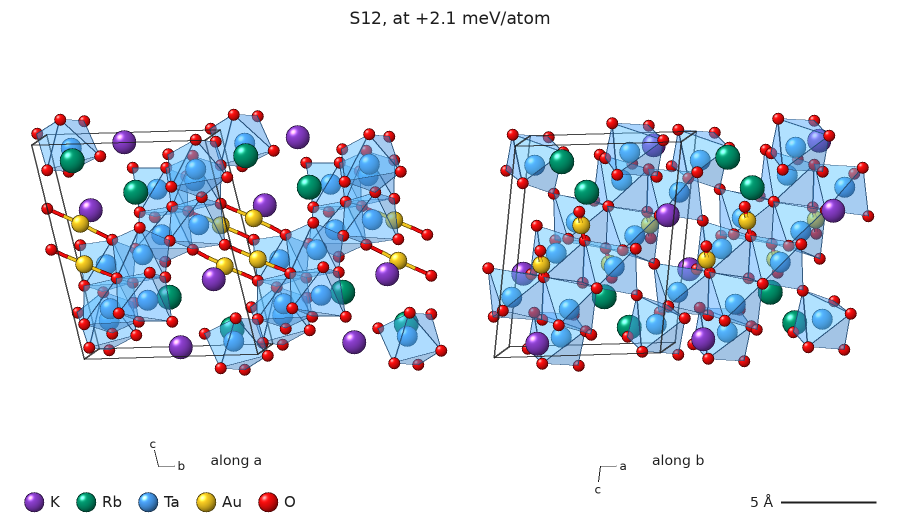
S12, at +2.1 meV/atom, seen along a (left) and along b (right), with its conventional cell outlined. Polyhedra are drawn round Ta, and the bonds of K and Rb are left out.

S13, with 60 atoms in the cell that was calculated:
P1; a 9.490, b 9.919, c 11.608, α 101.8, β 90.2, γ 118.2
K 0.606 0.489 0.754
K 0.389 0.818 0.316
K 0.058 0.844 0.581
K 0.131 0.215 0.699
Rb 0.755 0.184 0.920
Rb 0.519 0.106 0.633
Rb 0.277 0.511 0.018
Rb 0.914 0.151 0.418
Ta 0.602 0.210 0.202
Ta 0.386 0.770 0.801
Ta 0.012 0.515 0.714
Ta 0.304 0.111 0.931
Ta 0.286 0.567 0.534
Ta 0.063 0.122 0.135
Ta 0.678 0.859 0.074
Ta 0.989 0.475 0.264
Ta 0.925 0.840 0.881
Ta 0.742 0.490 0.455
Ta 0.361 0.223 0.404
Ta 0.660 0.819 0.620
Au 0.767 0.542 0.057
Au 0.552 0.557 0.238
Au 0.117 0.778 0.100
Au 0.900 0.790 0.280
O 0.439 0.620 0.680
O 0.107 0.942 0.029
O 0.894 0.530 0.578
O 0.344 0.935 0.871
O 0.467 0.174 0.069
O 0.775 0.799 0.757
O 0.414 0.245 0.841
O 0.854 0.342 0.747
O 0.787 0.386 0.140
O 0.756 0.709 0.981
O 0.566 0.331 0.513
O 0.575 0.922 0.741
O 0.963 0.675 0.815
O 0.560 0.389 0.306
O 0.517 0.787 0.941
O 0.015 0.290 0.191
O 0.151 0.549 0.396
O 0.654 0.045 0.145
O 0.116 0.615 0.176
O 0.553 0.725 0.165
O 0.476 0.757 0.503
O 0.454 0.101 0.305
O 0.197 0.583 0.831
O 0.213 0.229 0.034
O 0.794 0.328 0.341
O 0.233 0.717 0.654
O 0.199 0.156 0.266
O 0.706 0.658 0.521
O 0.874 0.004 0.995
O 0.330 0.405 0.458
O 0.825 0.990 0.590
O 0.246 0.097 0.498
O 0.099 0.004 0.823
O 0.103 0.413 0.597
O 0.880 0.947 0.197
O 0.910 0.624 0.355
K has 5 to 7 O at 2.60–3.16 Å; Rb has 5 or 6 O at 2.61–3.22 Å (uncounted ones from 3.31); Ta has 6 O at 1.79–2.35 Å; Au has 2 O at 2.00–2.06 Å.
Volume 15.60 Å³/atom. Energy +2.1 meV/atom.
By those neighbours, the K polyhedra share corners and faces with one another and form isolated groups; the Rb polyhedra share edges with one another and form isolated groups; the Ta polyhedra share corners and edges with one another and form sheets; no two Au share an anion. All the bonds between cations and anions together form a three-dimensional network.

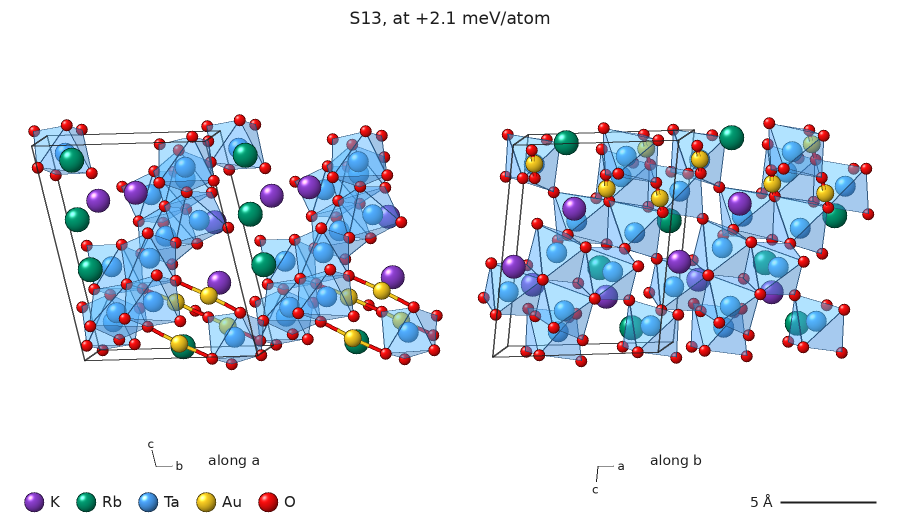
S13, at +2.1 meV/atom, seen along a (left) and along b (right), with its conventional cell outlined. Polyhedra are drawn round Ta, and the bonds of K and Rb are left out.

S14, with 60 atoms in the cell that was calculated:
P1; a 9.512, b 9.947, c 11.539, α 102.0, β 90.1, γ 118.0
K 0.590 0.491 0.750
K 0.414 0.508 0.252
K 0.271 0.825 0.090
K 0.948 0.847 0.353
Rb 0.731 0.182 0.911
Rb 0.800 0.558 0.042
Rb 0.206 0.448 0.963
Rb 0.056 0.156 0.648
Ta 0.030 0.562 0.735
Ta 0.410 0.824 0.789
Ta 0.593 0.175 0.213
Ta 0.323 0.152 0.951
Ta 0.679 0.847 0.052
Ta 0.052 0.101 0.135
Ta 0.273 0.544 0.534
Ta 0.973 0.443 0.266
Ta 0.346 0.191 0.406
Ta 0.729 0.456 0.467
Ta 0.949 0.899 0.867
Ta 0.655 0.807 0.594
Au 0.565 0.124 0.612
Au 0.436 0.874 0.387
Au 0.220 0.888 0.568
Au 0.781 0.108 0.430
O 0.897 0.047 0.991
O 0.918 0.437 0.830
O 0.866 0.492 0.598
O 0.995 0.741 0.789
O 0.574 0.954 0.684
O 0.769 0.334 0.156
O 0.762 0.746 0.926
O 0.546 0.284 0.533
O 0.446 0.137 0.087
O 0.374 0.993 0.852
O 0.474 0.324 0.912
O 0.462 0.661 0.674
O 0.539 0.338 0.326
O 0.527 0.675 0.091
O 0.555 0.859 0.914
O 0.629 0.007 0.149
O 0.240 0.253 0.076
O 0.454 0.714 0.467
O 0.427 0.044 0.315
O 0.232 0.669 0.847
O 0.135 0.510 0.403
O 0.009 0.264 0.210
O 0.086 0.572 0.173
O 0.104 0.951 0.012
O 0.230 0.724 0.638
O 0.220 0.052 0.494
O 0.183 0.114 0.274
O 0.318 0.375 0.476
O 0.878 0.564 0.364
O 0.138 0.088 0.838
O 0.124 0.440 0.638
O 0.864 0.911 0.167
O 0.817 0.885 0.727
O 0.680 0.621 0.526
O 0.780 0.939 0.501
O 0.773 0.277 0.364
K has 5 or 6 O at 2.59–3.16 Å (uncounted ones from 3.19); Rb has 5 or 6 O at 2.62–3.08 Å; Ta has 6 O at 1.79–2.36 Å; Au has 2 O at 1.99–2.07 Å.
Volume 15.62 Å³/atom. Energy +2.3 meV/atom.
By those neighbours, no two K share an anion; the Rb polyhedra share corners and edges with one another and form isolated groups; the Ta polyhedra share corners and edges with one another and form sheets; no two Au share an anion. All the bonds between cations and anions together form a three-dimensional network.

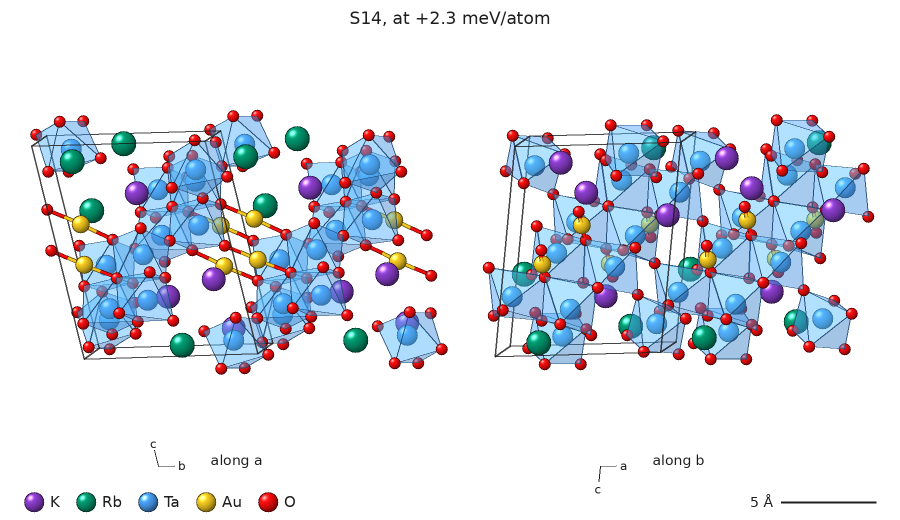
S14, at +2.3 meV/atom, seen along a (left) and along b (right), with its conventional cell outlined. Polyhedra are drawn round Ta, and the bonds of K and Rb are left out.

S25, with 60 atoms in the cell that was calculated:
P-1; a 9.628, b 9.866, c 11.414, α 99.9, β 91.2, γ 117.7
K 2i 0.925 0.342 0.836
K 2i 0.253 0.684 0.912
Rb 2i 0.259 0.027 0.530
Rb 2i 0.422 0.329 0.824
Ta 2i 0.079 0.648 0.631
Ta 2i 0.272 0.041 0.033
Ta 2i 0.861 0.702 0.899
Ta 2i 0.393 0.293 0.304
Ta 2i 0.187 0.374 0.572
Ta 2i 0.503 0.978 0.767
Au 2i 0.687 0.300 0.605
Au 2i 0.991 0.051 0.734
O 2i 0.154 0.452 0.030
O 2i 0.531 0.805 0.848
O 2i 0.106 0.484 0.688
O 2i 0.690 0.102 0.879
O 2i 0.070 0.869 0.975
O 2i 0.030 0.334 0.240
O 2i 0.534 0.140 0.690
O 2i 0.153 0.222 0.659
O 2i 0.849 0.459 0.522
O 2i 0.825 0.887 0.808
O 2i 0.418 0.121 0.352
O 2i 0.019 0.748 0.525
O 2i 0.241 0.206 0.990
O 2i 0.661 0.591 0.791
O 2i 0.403 0.539 0.645
O 2i 0.381 0.018 0.902
O 2i 0.279 0.815 0.691
O 2i 0.288 0.312 0.439
K has 4 or 6 O at 2.54–2.99 Å (uncounted ones from 3.09); Rb has 4 or 6 O at 2.60–3.08 Å; Ta has 5 or 6 O at 1.80–2.27 Å, not counting any longer bonds; Au has 2 O at 2.01–2.02 Å.
Volume 15.65 Å³/atom. Energy +3.1 meV/atom.
By those neighbours, the K polyhedra share edges with one another and form isolated groups; the Rb polyhedra share edges with one another and form isolated groups; the Ta polyhedra share corners and edges with one another and form sheets; no two Au share an anion. All the bonds between cations and anions together form a three-dimensional network.

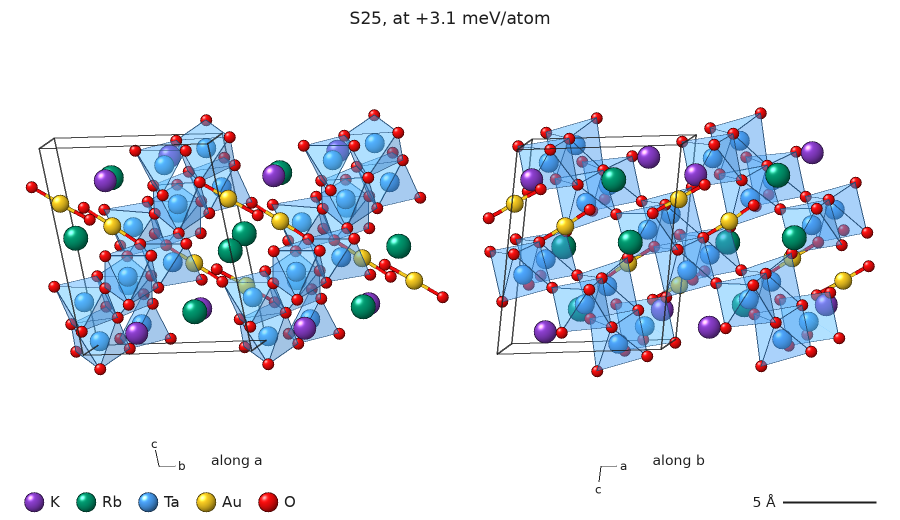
S25, at +3.1 meV/atom, seen along a (left) and along b (right), with its conventional cell outlined. Polyhedra are drawn round Ta, and the bonds of K and Rb are left out.

S45, with 60 atoms in the cell that was calculated:
P-1; a 9.637, b 9.834, c 11.439, α 100.0, β 91.3, γ 117.8
K 2i 0.915 0.318 0.813
K 2i 0.576 0.983 0.756
Rb 2i 0.760 0.013 0.504
Rb 2i 0.425 0.346 0.849
Ta 2i 0.902 0.304 0.298
Ta 2i 0.686 0.363 0.566
Ta 2i 0.981 0.967 0.768
Ta 2i 0.236 0.966 0.967
Ta 2i 0.437 0.369 0.363
Ta 2i 0.338 0.696 0.905
Au 2i 0.182 0.292 0.605
Au 2i 0.845 0.627 0.938
O 2i 0.021 0.128 0.686
O 2i 0.665 0.211 0.642
O 2i 0.350 0.451 0.525
O 2i 0.302 0.865 0.822
O 2i 0.930 0.135 0.341
O 2i 0.512 0.753 0.543
O 2i 0.735 0.200 0.972
O 2i 0.144 0.572 0.800
O 2i 0.898 0.528 0.641
O 2i 0.870 0.022 0.895
O 2i 0.765 0.807 0.690
O 2i 0.788 0.315 0.425
O 2i 0.687 0.464 0.018
O 2i 0.008 0.788 0.859
O 2i 0.594 0.464 0.678
O 2i 0.178 0.083 0.876
O 2i 0.562 0.867 0.975
O 2i 0.542 0.343 0.231
K has 4 or 6 O at 2.48–2.91 Å; Rb has 4 O at 2.58–2.88 Å; Ta has 5 or 6 O at 1.79–2.30 Å (uncounted ones from 2.40); Au has 2 O at 2.01–2.03 Å.
Volume 15.63 Å³/atom. Energy +4.4 meV/atom.
By those neighbours, the K polyhedra share edges with one another and form isolated groups; the Rb polyhedra share edges with one another and form isolated groups; the Ta polyhedra share corners and edges with one another and form sheets; no two Au share an anion. All the bonds between cations and anions together form a three-dimensional network.

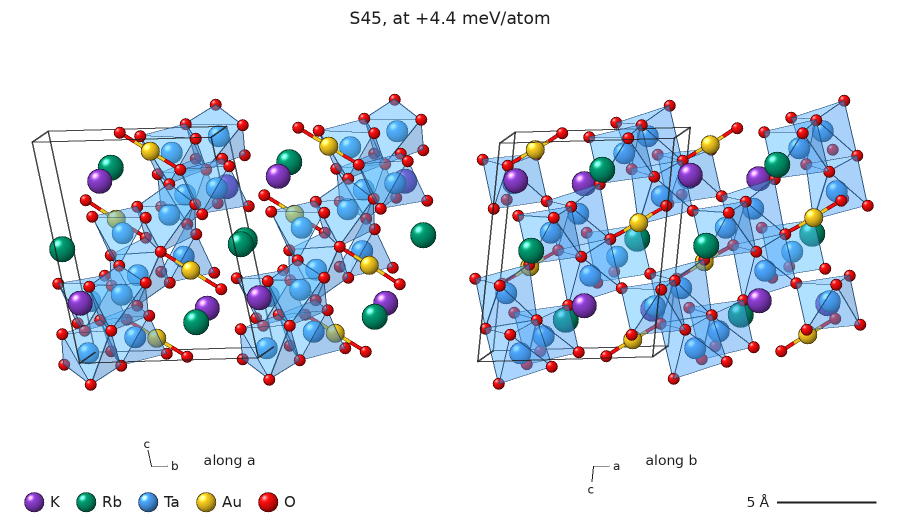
S45, at +4.4 meV/atom, seen along a (left) and along b (right), with its conventional cell outlined. Polyhedra are drawn round Ta, and the bonds of K and Rb are left out.

S91, with 60 atoms in the cell that was calculated:
P1; a 9.652, b 9.812, c 11.410, α 99.9, β 91.3, γ 117.7
K 0.259 0.515 0.020
K 0.591 0.852 0.081
K 0.070 0.142 0.654
K 0.259 0.178 0.411
Rb 0.402 0.842 0.339
Rb 0.594 0.182 0.688
Rb 0.752 0.484 0.983
Rb 0.912 0.835 0.340
Ta 0.407 0.804 0.803
Ta 0.607 0.209 0.202
Ta 0.190 0.868 0.070
Ta 0.489 0.474 0.268
Ta 0.728 0.460 0.471
Ta 0.933 0.865 0.869
Ta 0.515 0.529 0.740
Ta 0.832 0.138 0.937
Ta 0.072 0.136 0.134
Ta 0.264 0.524 0.537
Ta 0.850 0.192 0.402
Ta 0.143 0.794 0.602
Au 0.997 0.540 0.232
Au 0.024 0.456 0.775
Au 0.325 0.208 0.902
Au 0.653 0.865 0.566
O 0.500 0.629 0.199
O 0.155 0.706 0.149
O 0.869 0.969 0.020
O 0.831 0.378 0.313
O 0.436 0.636 0.856
O 0.028 0.264 0.042
O 0.233 0.687 0.491
O 0.663 0.078 0.287
O 0.409 0.031 0.147
O 0.373 0.496 0.410
O 0.275 0.301 0.196
O 0.303 0.819 0.939
O 0.862 0.295 0.853
O 0.483 0.372 0.822
O 0.189 0.616 0.697
O 0.162 0.046 0.981
O 0.760 0.290 0.513
O 0.350 0.911 0.703
O 0.580 0.377 0.153
O 0.992 0.754 0.969
O 0.734 0.693 0.815
O 0.716 0.184 0.067
O 0.610 0.969 0.863
O 0.621 0.473 0.605
O 0.166 0.946 0.523
O 0.811 0.030 0.482
O 0.537 0.288 0.354
O 0.487 0.704 0.648
O 0.111 0.974 0.187
O 0.680 0.587 0.380
O 0.910 0.034 0.816
O 0.317 0.406 0.637
O 0.067 0.345 0.482
O 0.046 0.847 0.741
O 0.933 0.627 0.528
O 0.967 0.144 0.270
K has 4 to 8 O at 2.49–3.04 Å (uncounted ones from 3.04); Rb has 4 to 6 O at 2.56–3.12 Å (uncounted ones from 3.07); Ta has 5 or 6 O at 1.79–2.31 Å (uncounted ones from 2.41); Au has 2 O at 2.00–2.04 Å.
Volume 15.60 Å³/atom. Energy +6.4 meV/atom.
By those neighbours, the K polyhedra share edges with one another and form isolated groups; the Rb polyhedra share edges with one another and form isolated groups; the Ta polyhedra share corners and edges with one another and form sheets; no two Au share an anion. All the bonds between cations and anions together form a three-dimensional network.

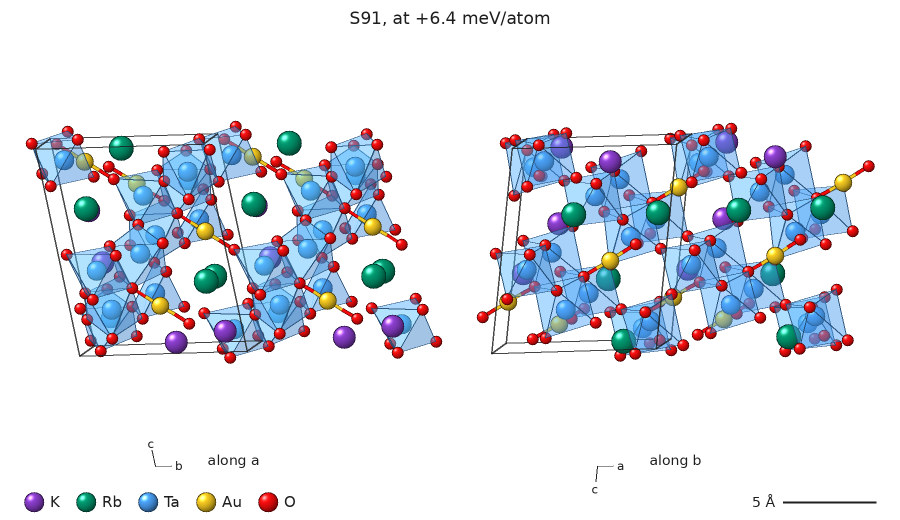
S91, at +6.4 meV/atom, seen along a (left) and along b (right), with its conventional cell outlined. Polyhedra are drawn round Ta, and the bonds of K and Rb are left out.

S195, with 60 atoms in the cell that was calculated:
P1; a 9.534, b 9.906, c 11.502, α 101.9, β 90.8, γ 117.2
K 0.397 0.327 0.822
K 0.109 0.667 0.179
K 0.938 0.343 0.848
K 0.738 0.677 0.416
Rb 0.404 0.987 0.736
Rb 0.231 0.997 0.487
Rb 0.929 0.682 0.935
Rb 0.597 0.982 0.252
Ta 0.289 0.051 0.035
Ta 0.045 0.616 0.634
Ta 0.675 0.367 0.570
Ta 0.978 0.970 0.769
Ta 0.924 0.351 0.376
Ta 0.739 0.956 0.966
Ta 0.357 0.697 0.898
Ta 0.660 0.302 0.099
Ta 0.595 0.712 0.699
Ta 0.409 0.316 0.292
Ta 0.026 0.027 0.234
Ta 0.304 0.636 0.433
Au 0.110 0.284 0.610
Au 0.225 0.384 0.058
Au 0.766 0.060 0.564
Au 0.570 0.607 0.103
O 0.101 0.444 0.532
O 0.553 0.867 0.833
O 0.552 0.337 0.416
O 0.008 0.792 0.688
O 0.146 0.010 0.896
O 0.646 0.557 0.624
O 0.107 0.123 0.694
O 0.521 0.234 0.639
O 0.476 0.203 0.973
O 0.428 0.577 0.779
O 0.226 0.166 0.341
O 0.204 0.737 0.544
O 0.782 0.800 0.833
O 0.233 0.222 0.133
O 0.186 0.655 0.774
O 0.690 0.111 0.042
O 0.778 0.327 0.253
O 0.329 0.876 0.980
O 0.818 0.437 0.035
O 0.228 0.547 0.977
O 0.104 0.503 0.324
O 0.133 0.928 0.129
O 0.859 0.464 0.696
O 0.907 0.091 0.888
O 0.453 0.152 0.183
O 0.881 0.517 0.486
O 0.866 0.955 0.093
O 0.392 0.498 0.356
O 0.470 0.712 0.572
O 0.944 0.171 0.310
O 0.375 0.786 0.354
O 0.945 0.879 0.314
O 0.782 0.904 0.649
O 0.756 0.221 0.481
O 0.555 0.762 0.016
O 0.579 0.448 0.188
K has 4 to 7 O at 2.50–3.00 Å; Rb has 4 to 7 O at 2.59–3.09 Å (uncounted ones from 3.11); Ta has 5 or 6 O at 1.77–2.23 Å, not counting any longer bonds; Au has 2 O at 2.00–2.05 Å.
Volume 15.63 Å³/atom. Energy +8.9 meV/atom.
By those neighbours, the K polyhedra share edges with one another and form isolated groups; the Rb polyhedra share edges with one another and form isolated groups; the Ta polyhedra share corners and edges with one another and form sheets; no two Au share an anion. All the bonds between cations and anions together form a three-dimensional network.

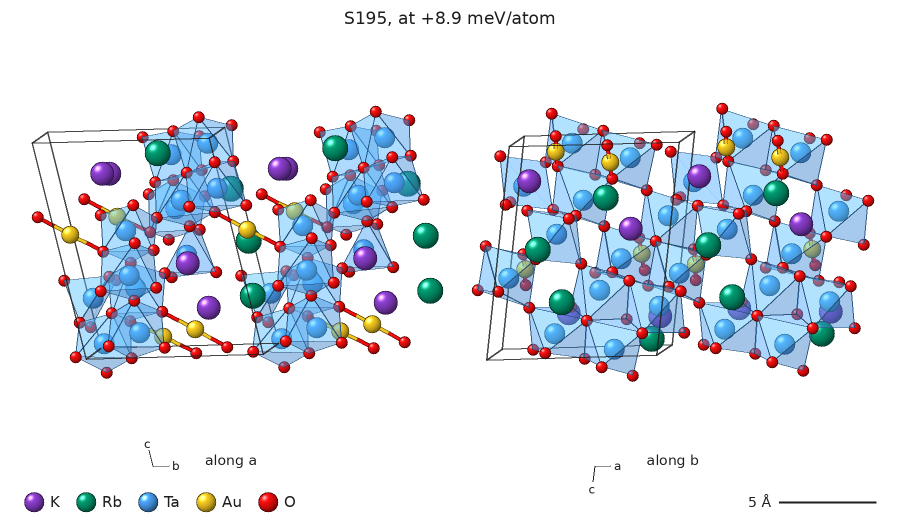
S195, at +8.9 meV/atom, seen along a (left) and along b (right), with its conventional cell outlined. Polyhedra are drawn round Ta, and the bonds of K and Rb are left out.

S281, with 60 atoms in the cell that was calculated:
P1; a 9.524, b 9.825, c 11.702, α 101.5, β 91.3, γ 117.6
K 0.633 0.149 0.611
K 0.393 0.488 0.250
K 0.379 0.814 0.315
K 0.268 0.508 0.992
Rb 0.743 0.177 0.921
Rb 0.601 0.482 0.749
Rb 0.934 0.155 0.410
Rb 0.118 0.174 0.674
Ta 0.605 0.211 0.202
Ta 0.397 0.790 0.799
Ta 0.014 0.527 0.717
Ta 0.302 0.121 0.938
Ta 0.281 0.551 0.533
Ta 0.059 0.113 0.134
Ta 0.672 0.853 0.075
Ta 0.985 0.468 0.261
Ta 0.919 0.848 0.878
Ta 0.742 0.488 0.451
Ta 0.372 0.208 0.399
Ta 0.649 0.813 0.610
Au 0.764 0.544 0.056
Au 0.114 0.771 0.099
Au 0.234 0.890 0.564
Au 0.892 0.781 0.279
O 0.436 0.627 0.677
O 0.878 0.009 0.996
O 0.880 0.508 0.577
O 0.353 0.953 0.869
O 0.466 0.180 0.074
O 0.958 0.680 0.813
O 0.401 0.267 0.858
O 0.880 0.355 0.764
O 0.783 0.386 0.139
O 0.754 0.710 0.979
O 0.565 0.321 0.512
O 0.564 0.929 0.719
O 0.105 0.941 0.031
O 0.558 0.375 0.312
O 0.531 0.806 0.929
O 0.009 0.281 0.194
O 0.149 0.533 0.390
O 0.656 0.046 0.142
O 0.115 0.601 0.170
O 0.527 0.717 0.147
O 0.466 0.729 0.487
O 0.452 0.085 0.297
O 0.209 0.609 0.827
O 0.215 0.242 0.048
O 0.796 0.321 0.339
O 0.227 0.723 0.643
O 0.201 0.154 0.268
O 0.699 0.649 0.520
O 0.773 0.816 0.754
O 0.319 0.383 0.462
O 0.791 0.985 0.567
O 0.259 0.061 0.484
O 0.096 0.015 0.834
O 0.104 0.417 0.603
O 0.873 0.938 0.196
O 0.905 0.615 0.353
K has 4 or 5 O at 2.47–2.94 Å (uncounted ones from 2.98); Rb has 5 or 6 O at 2.63–3.24 Å (uncounted ones from 3.25); Ta has 5 or 6 O at 1.78–2.31 Å (uncounted ones from 2.37); Au has 2 O at 2.01–2.06 Å.
Volume 15.71 Å³/atom. Energy +10.8 meV/atom.
By those neighbours, the K polyhedra share corners and edges with one another and form isolated groups; the Rb polyhedra share corners and edges with one another and form isolated groups; the Ta polyhedra share corners and edges with one another and form sheets; no two Au share an anion. All the bonds between cations and anions together form a three-dimensional network.

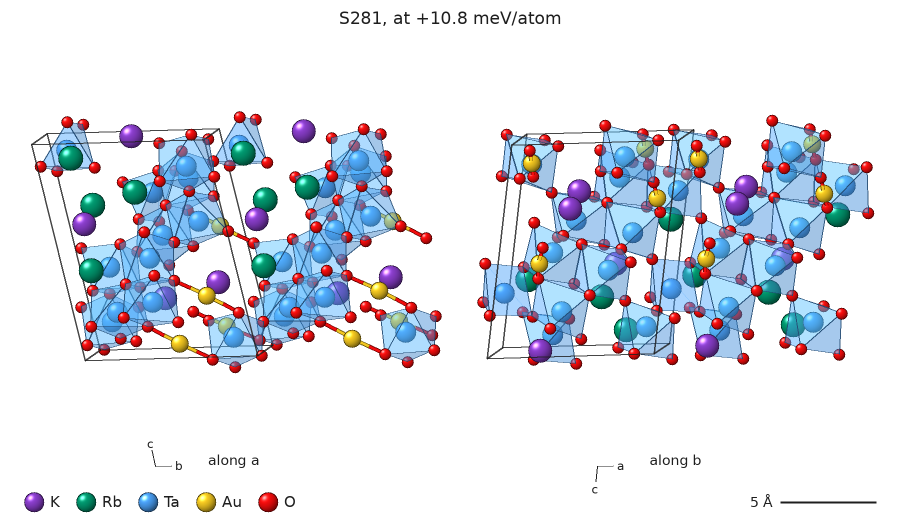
S281, at +10.8 meV/atom, seen along a (left) and along b (right), with its conventional cell outlined. Polyhedra are drawn round Ta, and the bonds of K and Rb are left out.

The lowest state's formation energy from the elements is -2.583 eV per atom. It lies at +58.5 meV/atom against the lowest mixture of the competing phases that were tried. At 0 K in this potential, KRbTa3AuO9 is unstable against decomposition into Au2O3, K2Ta4O11, RbTaO3 and Au. In this potential, at 100, 200, 300, 450, 600, 750 and 900 K KRbTa3AuO9 is unstable, and would split into Au, K2Ta4O11, RbTaO3 and O2 gas.
